# Field gradients at the nuclei: SiMo3H22, polymorph S41

The nominal charges in SiMo3H22 are Si +4, Mo +6 and H -1.

A nucleus with a spin above 1/2 isn't spherical, so its energy depends on its direction in the gradient of the electric field at its site. That gradient is a traceless tensor, zero at a cubic site, and comes mostly from the atom's own p and d electrons close to the nucleus. It is therefore a sensitive mark of how a site is bonded. Its principal values are ordered so that |Vxx| ≤ |Vyy| ≤ |Vzz|, and it is described by Vzz and the asymmetry η = |Vxx − Vyy|/|Vzz|. The sign of Vzz means little where η is near 1.

VASP finds the tensor from the all-electron density that the PAW method rebuilds inside each atom. The structures are held as they were relaxed in r²SCAN+rVV10, and the dispersion term, which hardly touches the density, is left out here. Each run is made in r²SCAN and again in LAK, a meta-GGA of another design, and the difference is the error bar. Each functional has its own zero of total energy, so the two energies can't be compared. The bar shows how far a value hangs on the functional, and leaves out the error of the structure, vibrations and spin–orbit coupling. Like atoms' values are averaged. A gradient under 0.005×10²¹ V/m² is within the numerical noise, and gets no η or coupling.

The coupling C_Q = eQVzz/h sets the levels of H = h C_Q [3Iz² − I(I + 1) + η(Ix² − Iy²)]/(4I(2I − 1)), whose transitions in no magnetic field are the lines of quadrupole resonance. Nuclear constants, which are inputs: ²H, spin 1, Q = 2.858 mb; ⁹⁵Mo, spin 5/2, Q = -22 mb. The usual NMR nuclei of Si have no quadrupole moment, so their gradients split no NMR line.

Polymorph S41 has the space group P1 and 52 atoms in its cell. Taken as metals: SiMo3H22, SiMo3.

For reference, H2 and SiMo3 are relaxed in the same way and put through the same calculation. They made up the lowest mixture of competing phases at 0 K in the learned potential of the structure search. DFT may favour another mixture, so a sample that split could hold other phases, with other spectra.

## SiMo3H22, polymorph S41

Within 0.02 Å its space group is P1, and its cell of 52 atoms has these vectors in Å, which fix x, y and z: a₁ = (4.0611, 0.0002, -0.0001); a₂ = (-0.0006, 4.0614, 0.0007); a₃ = (-1.9644, -1.7639, 39.5779). Each atom's number in VASP's tables for this cell (a supercell has its own), its site and its fractional coordinates are:

```
  1 H1    0.41512 0.10916 0.99654
  2 H2    0.91563 0.60898 0.99654
  3 H3    0.44237 0.63329 0.05218
  4 H4    0.37132 0.06610 0.90104
  5 H5    0.96226 0.65013 0.09206
  6 H6    0.88852 0.08462 0.94090
  7 H7    0.86425 0.56848 0.90105
  8 H8    0.46101 0.15071 0.09204
  9 H9    0.51778 0.80692 0.31573
 10 H10   0.01220 0.52808 0.54040
 11 H11   0.83479 0.32001 0.45780
 12 H12   0.46353 0.07007 0.58879
 13 H13   0.35036 0.99237 0.50075
 14 H14   0.41388 0.72444 0.32777
 15 H15   0.89095 0.40242 0.54497
 16 H16   0.47701 0.86078 0.49954
 17 H17   0.56618 0.93145 0.58241
 18 H18   0.96197 0.44717 0.45529
 19 H19   0.20275 0.47291 0.64408
 20 H20   0.45576 0.75082 0.41310
 21 H21   0.40075 0.62880 0.23535
 22 H22   0.71605 0.98406 0.67443
 23 H23   0.85324 0.22452 0.36584
 24 H24   0.83139 0.14550 0.76890
 25 H25   0.24310 0.64019 0.71604
 26 H26   0.89464 0.26868 0.27472
 27 H27   0.54645 0.73553 0.14547
 28 H28   0.75837 0.12812 0.68605
 29 H29   0.96052 0.35541 0.37420
 30 H30   0.88250 0.11028 0.85382
 31 H31   0.53283 0.75571 0.23543
 32 H32   0.35114 0.52329 0.80729
 33 H33   0.90530 0.24800 0.19256
 34 H34   0.77878 0.00588 0.75710
 35 H35   0.41717 0.60671 0.14666
 36 H36   0.28701 0.49706 0.72641
 37 H37   0.02118 0.15472 0.28172
 38 H38   0.79551 0.98317 0.84253
 39 H39   0.33145 0.88183 0.41001
 40 H40   0.30501 0.64733 0.79465
 41 H41   0.03197 0.12045 0.19622
 42 H42   0.18084 0.60124 0.63138
 43 H43   0.97723 0.16423 0.12473
 44 H44   0.35192 0.55274 0.86839
 45 Si1   0.37281 0.57005 0.90586
 46 Si2   0.95952 0.14836 0.08722
 47 Mo1   0.41684 0.61053 0.99978
 48 Mo2   0.44040 0.13156 0.04818
 49 Mo3   0.89067 0.58651 0.94491
 50 Mo4   0.94034 0.63151 0.04820
 51 Mo5   0.39040 0.08639 0.94490
 52 Mo6   0.91358 0.10754 0.99331
```

| Site | Atoms in the cell | Neighbours (within 1.2 times either atom's nearest, as they are or scaled by covalent radii, with no atom but hydrogen between; a cation among anions lists only those) |
| --- | --- | --- |
| H1 | 1 | 6 Mo at 2.03–2.04 Å |
| H2 | 1 | 6 Mo at 2.03–2.04 Å |
| H3 | 1 | 5 Mo at 2.04–2.07 Å |
| H4 | 1 | 1 Mo at 1.74 Å; 2 Si at 2.03–2.05 Å |
| H5 | 1 | 1 Mo at 1.74 Å; 2 Si at 2.04 Å |
| H6 | 1 | 5 Mo at 2.04–2.07 Å |
| H7 | 1 | 1 Mo at 1.74 Å; 2 Si at 2.01–2.06 Å |
| H8 | 1 | 1 Mo at 1.74 Å; 2 Si at 2.04–2.04 Å |
| H9 | 1 | 1 H at 0.74 Å |
| H10 | 1 | 1 H at 0.74 Å |
| H11 | 1 | 1 H at 0.74 Å |
| H12 | 1 | 1 H at 0.74 Å |
| H13 | 1 | 1 H at 0.74 Å |
| H14 | 1 | 1 H at 0.74 Å |
| H15 | 1 | 1 H at 0.74 Å |
| H16 | 1 | 1 H at 0.74 Å |
| H17 | 1 | 1 H at 0.74 Å |
| H18 | 1 | 1 H at 0.74 Å |
| H19 | 1 | 1 H at 0.74 Å |
| H20 | 1 | 1 H at 0.74 Å |
| H21 | 1 | 1 H at 0.74 Å |
| H22 | 1 | 1 H at 0.74 Å |
| H23 | 1 | 1 H at 0.74 Å |
| H24 | 1 | 1 H at 0.74 Å |
| H25 | 1 | 1 H at 0.74 Å |
| H26 | 1 | 1 H at 0.74 Å |
| H27 | 1 | 1 H at 0.75 Å |
| H28 | 1 | 1 H at 0.74 Å |
| H29 | 1 | 1 H at 0.74 Å |
| H30 | 1 | 1 H at 0.75 Å |
| H31 | 1 | 1 H at 0.74 Å |
| H32 | 1 | 1 H at 0.74 Å |
| H33 | 1 | 1 H at 0.74 Å |
| H34 | 1 | 1 H at 0.74 Å |
| H35 | 1 | 1 H at 0.75 Å |
| H36 | 1 | 1 H at 0.74 Å |
| H37 | 1 | 1 H at 0.74 Å |
| H38 | 1 | 1 H at 0.75 Å |
| H39 | 1 | 1 H at 0.74 Å |
| H40 | 1 | 1 H at 0.74 Å |
| H41 | 1 | 1 H at 0.74 Å |
| H42 | 1 | 1 H at 0.74 Å |
| H43 | 1 | 1 Si at 1.48 Å |
| H44 | 1 | 1 Si at 1.48 Å |
| Si1 | 1 | 1 H at 1.48 Å; 4 H at 2.01–2.06 Å |
| Si2 | 1 | 1 H at 1.48 Å; 4 H at 2.04–2.04 Å |
| Mo1 | 1 | 5 H at 2.03–2.07 Å |
| Mo2 | 1 | 4 H at 1.74–2.04 Å |
| Mo3 | 1 | 4 H at 1.74–2.04 Å |
| Mo4 | 1 | 4 H at 1.74–2.04 Å |
| Mo5 | 1 | 4 H at 1.74–2.04 Å |
| Mo6 | 1 | 5 H at 2.03–2.07 Å |

The main run is in r²SCAN, on a 10×10×1 mesh of k-points. Its settings, its last cycles and its gradients are:

```
ENCUT = 600
LASPH = True
EDIFF = 1.0399999999999999e-05
ISMEAR = 0
SIGMA = 0.1
METAGGA = R2SCAN
LEFG = True

       N       E                     dE             d eps       ncg     rms          rms(c)
DAV:  26    -0.329878625150E+03   -0.74284E-04   -0.10151E-03 11216   0.597E-02    0.250E-02
DAV:  27    -0.329878636241E+03   -0.11091E-04   -0.45265E-05 11000   0.196E-02    0.266E-02
DAV:  28    -0.329878637206E+03   -0.96502E-06   -0.14071E-06  9704   0.547E-03
   1 F= -.32987864E+03 E0= -.32987380E+03  d E =-.967358E-02

Electric field gradients (V/A^2)
---------------------------------------------------------------------
 ion       V_xx      V_yy      V_zz      V_xy      V_xz      V_yz
---------------------------------------------------------------------
   1      -0.561    -0.577     1.138    -0.001     0.007     0.001
   2      -0.561    -0.574     1.135    -0.001    -0.010     0.004
   3       2.038     2.022    -4.059    -0.002    -0.002     0.002
   4      -5.600    -2.836     8.436    -0.008    -0.035     0.036
   5      -5.630    -2.850     8.480    -0.010     0.015    -0.014
   6       2.035     2.024    -4.059    -0.002     0.009     0.006
   7      -2.829    -5.630     8.458    -0.008     0.188     0.022
   8      -2.836    -5.643     8.480    -0.009    -0.022    -0.004
   9       1.250    -5.032     3.783    13.950   -18.626   -14.926
  10       5.876     7.416   -13.292    22.707    -7.923    -8.172
  11       7.682     7.615   -15.297    23.738    -4.516    -4.557
  12       0.051    10.527   -10.578   -20.706    -9.526    12.125
  13       7.266     8.692   -15.958   -24.045    -2.214     2.232
  14       1.288    -5.070     3.782    13.963   -18.676   -14.928
  15       5.881     7.396   -13.277    22.689    -7.937    -8.165
  16       7.263     8.701   -15.964   -24.065    -2.190     2.212
  17       0.014    10.539   -10.552   -20.727    -9.537    12.192
  18       7.672     7.623   -15.295    23.750    -4.493    -4.534
  19     -15.818     9.801     6.017    -3.079     2.812   -23.915
  20       5.665     9.213   -14.878   -23.482     5.372    -5.779
  21       9.023     7.132   -16.155    24.112     0.158     0.106
  22     -14.204    11.783     2.420     7.372     6.022    22.756
  23      -0.742     7.330    -6.587    19.025    12.193    15.016
  24     -12.947     9.979     2.969     9.095     7.790    22.299
  25     -13.951    15.321    -1.369    -8.282     5.695   -21.503
  26       5.794     3.619    -9.413   -20.794    12.161   -11.559
  27       7.959     7.763   -15.722    23.769    -2.153    -2.165
  28     -14.195    11.796     2.399     7.370     6.008    22.732
  29      -0.724     7.287    -6.564    19.062    12.228    15.051
  30      -6.558     5.266     1.292    14.165    12.790    19.177
  31       9.030     7.124   -16.155    24.124     0.169     0.122
  32     -13.778     8.055     5.723    -7.440     7.129   -22.932
  33       6.372     7.928   -14.300   -23.187     6.427    -6.617
  34     -12.966     9.976     2.990     9.094     7.804    22.321
  35       7.952     7.772   -15.724    23.772    -2.117    -2.135
  36     -13.945    15.344    -1.399    -8.287     5.689   -21.495
  37       5.785     3.669    -9.455   -20.798    12.119   -11.553
  38      -6.533     5.252     1.280    14.114    12.738    19.057
  39       5.702     9.184   -14.886   -23.484     5.346    -5.731
  40     -13.786     8.012     5.774    -7.413     7.107   -22.911
  41       6.351     7.912   -14.263   -23.179     6.431    -6.626
  42     -15.852     9.790     6.062    -3.101     2.841   -24.000
  43      -6.645    -6.636    13.281     0.064    -0.029    -0.008
  44      -6.696    -6.727    13.422     0.040     0.144     0.112
  45      34.515    34.466   -68.982    -0.052    -0.417    -0.254
  46      34.192    34.101   -68.293    -0.072     0.089     0.045
  47      20.212    20.280   -40.492     0.002    -0.334     0.191
  48       8.647    38.490   -47.136    -0.003     0.423     0.039
  49       8.406    38.594   -47.000    -0.015    -0.573     0.412
  50      38.690     8.503   -47.194     0.005    -0.048     0.115
  51      38.976     8.510   -47.486    -0.022     0.281     0.072
  52      20.150    20.287   -40.437     0.003     0.075     0.205
```

For an error bar it is repeated in LAK, on a 10×10×1 mesh of k-points. Its settings, its last cycles and its gradients are:

```
ENCUT = 600
LASPH = True
EDIFF = 1.0399999999999999e-05
ISMEAR = 0
SIGMA = 0.1
METAGGA = LAK
LEFG = True

       N       E                     dE             d eps       ncg     rms          rms(c)
DAV:  27    -0.715927314807E+02   -0.48612E-04   -0.91606E-04 13288   0.896E-02    0.279E-02
DAV:  28    -0.715927540991E+02   -0.22618E-04   -0.30556E-04 11440   0.405E-02    0.290E-02
DAV:  29    -0.715927608080E+02   -0.67089E-05   -0.11693E-05 10376   0.135E-02
   1 F= -.71592761E+02 E0= -.71588188E+02  d E =-.914503E-02

Electric field gradients (V/A^2)
---------------------------------------------------------------------
 ion       V_xx      V_yy      V_zz      V_xy      V_xz      V_yz
---------------------------------------------------------------------
   1      -0.537    -0.574     1.111    -0.001     0.010     0.000
   2      -0.536    -0.570     1.106    -0.001    -0.008     0.004
   3       2.154     2.145    -4.299    -0.002    -0.001     0.003
   4      -5.540    -3.234     8.774    -0.008    -0.038     0.035
   5      -5.576    -3.251     8.827    -0.010     0.016    -0.014
   6       2.151     2.149    -4.299    -0.002     0.010     0.009
   7      -3.234    -5.557     8.791    -0.008     0.189     0.021
   8      -3.245    -5.574     8.819    -0.010    -0.022    -0.003
   9       1.268    -5.077     3.809    14.087   -18.802   -15.071
  10       5.932     7.495   -13.427    22.947    -8.009    -8.263
  11       7.758     7.689   -15.446    23.965    -4.557    -4.594
  12       0.046    10.633   -10.679   -20.918    -9.615    12.248
  13       7.344     8.782   -16.126   -24.289    -2.227     2.250
  14       1.304    -5.123     3.819    14.099   -18.859   -15.077
  15       5.943     7.470   -13.413    22.929    -8.014    -8.246
  16       7.342     8.792   -16.134   -24.306    -2.218     2.239
  17       0.010    10.649   -10.659   -20.938    -9.636    12.317
  18       7.742     7.704   -15.446    23.979    -4.542    -4.579
  19     -15.988     9.903     6.086    -3.110     2.845   -24.168
  20       5.714     9.308   -15.022   -23.710     5.423    -5.831
  21       9.113     7.198   -16.311    24.366     0.162     0.110
  22     -14.349    11.907     2.442     7.447     6.083    22.993
  23      -0.752     7.400    -6.648    19.203    12.303    15.160
  24     -13.093    10.087     3.005     9.189     7.870    22.538
  25     -14.096    15.472    -1.376    -8.365     5.752   -21.733
  26       5.857     3.656    -9.513   -21.004    12.287   -11.672
  27       8.030     7.829   -15.859    24.010    -2.190    -2.199
  28     -14.343    11.911     2.432     7.446     6.066    22.974
  29      -0.732     7.364    -6.633    19.244    12.345    15.191
  30      -6.656     5.284     1.372    14.290    12.922    19.370
  31       9.126     7.193   -16.318    24.377     0.172     0.125
  32     -13.918     8.156     5.763    -7.517     7.210   -23.181
  33       6.438     8.004   -14.442   -23.427     6.486    -6.680
  34     -13.105    10.077     3.029     9.191     7.885    22.567
  35       8.023     7.841   -15.864    24.023    -2.127    -2.142
  36     -14.090    15.501    -1.411    -8.373     5.744   -21.713
  37       5.844     3.701    -9.545   -21.007    12.241   -11.671
  38      -6.608     5.320     1.288    14.316    12.878    19.260
  39       5.751     9.266   -15.017   -23.712     5.407    -5.792
  40     -13.940     8.110     5.830    -7.495     7.187   -23.169
  41       6.421     7.995   -14.416   -23.418     6.502    -6.700
  42     -16.024     9.898     6.126    -3.131     2.870   -24.247
  43      -6.740    -6.704    13.444     0.075    -0.031    -0.007
  44      -6.773    -6.796    13.568     0.047     0.146     0.116
  45      34.247    34.201   -68.448    -0.063    -0.406    -0.278
  46      33.935    33.842   -67.777    -0.086     0.082     0.043
  47      21.150    20.822   -41.972    -0.014    -0.321     0.191
  48       7.532    38.044   -45.576     0.001     0.401     0.058
  49       7.352    38.112   -45.464     0.003    -0.559     0.365
  50      38.036     7.660   -45.696     0.007    -0.064     0.129
  51      38.239     7.744   -45.982     0.006     0.247     0.086
  52      21.080    20.898   -41.977    -0.024     0.091     0.189
```

At Mo5, atom 51 of the table, the tensor's principal values are 8.51, 38.98 and -47.49 V/Å². As 1 V/Å² is 10²⁰ V/m², Vzz = -4.749×10²¹ V/m², and η = |0.851 − (3.898)|/4.749 = 0.64. Its coupling is C_Q = eQVzz/h = 0.02418 × (-22) × (-4.749) = 2.526 MHz.

| Site | Atoms | Vzz (10²¹ V/m²) | η |
| --- | --- | --- | --- |
| H1 | 1 | +0.114 ± 0.003 | 0.01 ± 0.02 |
| H2 | 1 | +0.114 ± 0.003 | 0.01 ± 0.02 |
| H3 | 1 | -0.406 ± 0.024 | 0.00 ± <0.01 |
| H4 | 1 | +0.844 ± 0.034 | 0.33 ± 0.06 |
| H5 | 1 | +0.848 ± 0.035 | 0.33 ± 0.06 |
| H6 | 1 | -0.406 ± 0.024 | 0.00 ± <0.01 |
| H7 | 1 | +0.846 ± 0.033 | 0.33 ± 0.07 |
| H8 | 1 | +0.848 ± 0.034 | 0.33 ± 0.07 |
| H9 | 1 | +3.235 ± 0.031 | 0.00 ± <0.01 |
| H10 | 1 | +3.221 ± 0.034 | 0.00 ± <0.01 |
| H11 | 1 | +3.225 ± 0.031 | 0.00 ± <0.01 |
| H12 | 1 | +3.220 ± 0.032 | 0.00 ± <0.01 |
| H13 | 1 | +3.224 ± 0.033 | 0.00 ± <0.01 |
| H14 | 1 | +3.240 ± 0.032 | 0.00 ± <0.01 |
| H15 | 1 | +3.219 ± 0.033 | 0.00 ± <0.01 |
| H16 | 1 | +3.226 ± 0.033 | 0.00 ± <0.01 |
| H17 | 1 | +3.226 ± 0.033 | 0.00 ± <0.01 |
| H18 | 1 | +3.225 ± 0.031 | 0.00 ± <0.01 |
| H19 | 1 | +3.226 ± 0.034 | 0.00 ± <0.01 |
| H20 | 1 | +3.231 ± 0.031 | 0.00 ± <0.01 |
| H21 | 1 | +3.221 ± 0.033 | 0.00 ± <0.01 |
| H22 | 1 | +3.228 ± 0.033 | 0.00 ± <0.01 |
| H23 | 1 | +3.235 ± 0.030 | 0.00 ± <0.01 |
| H24 | 1 | +3.222 ± 0.034 | 0.00 ± <0.01 |
| H25 | 1 | +3.223 ± 0.034 | 0.00 ± <0.01 |
| H26 | 1 | +3.228 ± 0.033 | 0.00 ± <0.01 |
| H27 | 1 | +3.183 ± 0.031 | 0.00 ± <0.01 |
| H28 | 1 | +3.226 ± 0.034 | 0.00 ± <0.01 |
| H29 | 1 | +3.241 ± 0.031 | 0.00 ± <0.01 |
| H30 | 1 | +3.200 ± 0.032 | 0.00 ± <0.01 |
| H31 | 1 | +3.222 ± 0.034 | 0.00 ± <0.01 |
| H32 | 1 | +3.216 ± 0.035 | 0.00 ± <0.01 |
| H33 | 1 | +3.218 ± 0.033 | 0.00 ± <0.01 |
| H34 | 1 | +3.225 ± 0.035 | 0.00 ± <0.01 |
| H35 | 1 | +3.182 ± 0.032 | 0.00 ± <0.01 |
| H36 | 1 | +3.223 ± 0.033 | 0.00 ± <0.01 |
| H37 | 1 | +3.227 ± 0.032 | 0.00 ± <0.01 |
| H38 | 1 | +3.184 ± 0.037 | 0.00 ± <0.01 |
| H39 | 1 | +3.229 ± 0.031 | 0.00 ± <0.01 |
| H40 | 1 | +3.213 ± 0.036 | 0.00 ± <0.01 |
| H41 | 1 | +3.216 ± 0.034 | 0.00 ± <0.01 |
| H42 | 1 | +3.237 ± 0.034 | 0.00 ± <0.01 |
| H43 | 1 | +1.328 ± 0.016 | 0.01 ± <0.01 |
| H44 | 1 | +1.342 ± 0.015 | 0.01 ± <0.01 |
| Si1 | 1 | -6.898 ± 0.053 | 0.00 ± <0.01 |
| Si2 | 1 | -6.829 ± 0.052 | 0.00 ± <0.01 |
| Mo1 | 1 | -4.049 ± 0.148 | 0.00 ± 0.01 |
| Mo2 | 1 | -4.714 ± 0.156 | 0.63 ± 0.04 |
| Mo3 | 1 | -4.701 ± 0.154 | 0.64 ± 0.03 |
| Mo4 | 1 | -4.719 ± 0.150 | 0.64 ± 0.03 |
| Mo5 | 1 | -4.749 ± 0.150 | 0.64 ± 0.02 |
| Mo6 | 1 | -4.044 ± 0.154 | 0.00 ± <0.01 |

| Site | Nucleus | C_Q (MHz) | Lines with no applied or hyperfine field (MHz) |
| --- | --- | --- | --- |
| H1 | ²H | +0.008 ± <0.001 | 0.006, 0.006 |
| H2 | ²H | +0.008 ± <0.001 | 0.006, 0.006 |
| H3 | ²H | -0.028 ± 0.002 | 0.021, 0.021 |
| H4 | ²H | +0.058 ± 0.002 | 0.039, 0.048 |
| H5 | ²H | +0.059 ± 0.002 | 0.039, 0.049 |
| H6 | ²H | -0.028 ± 0.002 | 0.021, 0.021 |
| H7 | ²H | +0.058 ± 0.002 | 0.039, 0.049 |
| H8 | ²H | +0.059 ± 0.002 | 0.039, 0.049 |
| H9 | ²H | +0.224 ± 0.002 | 0.168, 0.168 |
| H10 | ²H | +0.223 ± 0.002 | 0.167, 0.167 |
| H11 | ²H | +0.223 ± 0.002 | 0.167, 0.167 |
| H12 | ²H | +0.223 ± 0.002 | 0.167, 0.167 |
| H13 | ²H | +0.223 ± 0.002 | 0.167, 0.167 |
| H14 | ²H | +0.224 ± 0.002 | 0.168, 0.168 |
| H15 | ²H | +0.222 ± 0.002 | 0.167, 0.167 |
| H16 | ²H | +0.223 ± 0.002 | 0.167, 0.167 |
| H17 | ²H | +0.223 ± 0.002 | 0.167, 0.167 |
| H18 | ²H | +0.223 ± 0.002 | 0.167, 0.167 |
| H19 | ²H | +0.223 ± 0.002 | 0.167, 0.167 |
| H20 | ²H | +0.223 ± 0.002 | 0.167, 0.168 |
| H21 | ²H | +0.223 ± 0.002 | 0.167, 0.167 |
| H22 | ²H | +0.223 ± 0.002 | 0.167, 0.167 |
| H23 | ²H | +0.224 ± 0.002 | 0.168, 0.168 |
| H24 | ²H | +0.223 ± 0.002 | 0.167, 0.167 |
| H25 | ²H | +0.223 ± 0.002 | 0.167, 0.167 |
| H26 | ²H | +0.223 ± 0.002 | 0.167, 0.167 |
| H27 | ²H | +0.220 ± 0.002 | 0.165, 0.165 |
| H28 | ²H | +0.223 ± 0.002 | 0.167, 0.167 |
| H29 | ²H | +0.224 ± 0.002 | 0.168, 0.168 |
| H30 | ²H | +0.221 ± 0.002 | 0.166, 0.166 |
| H31 | ²H | +0.223 ± 0.002 | 0.167, 0.167 |
| H32 | ²H | +0.222 ± 0.002 | 0.167, 0.167 |
| H33 | ²H | +0.222 ± 0.002 | 0.167, 0.167 |
| H34 | ²H | +0.223 ± 0.002 | 0.167, 0.167 |
| H35 | ²H | +0.220 ± 0.002 | 0.165, 0.165 |
| H36 | ²H | +0.223 ± 0.002 | 0.167, 0.167 |
| H37 | ²H | +0.223 ± 0.002 | 0.167, 0.167 |
| H38 | ²H | +0.220 ± 0.003 | 0.165, 0.165 |
| H39 | ²H | +0.223 ± 0.002 | 0.167, 0.168 |
| H40 | ²H | +0.222 ± 0.002 | 0.166, 0.167 |
| H41 | ²H | +0.222 ± 0.002 | 0.167, 0.167 |
| H42 | ²H | +0.224 ± 0.002 | 0.168, 0.168 |
| H43 | ²H | +0.092 ± 0.001 | 0.069, 0.069 |
| H44 | ²H | +0.093 ± 0.001 | 0.069, 0.070 |
| Mo1 | ⁹⁵Mo | +2.15 ± 0.08 | 0.32, 0.65 |
| Mo2 | ⁹⁵Mo | +2.51 ± 0.08 | 0.51, 0.70 |
| Mo3 | ⁹⁵Mo | +2.50 ± 0.08 | 0.52, 0.70 |
| Mo4 | ⁹⁵Mo | +2.51 ± 0.08 | 0.52, 0.71 |
| Mo5 | ⁹⁵Mo | +2.53 ± 0.08 | 0.52, 0.71 |
| Mo6 | ⁹⁵Mo | +2.15 ± 0.08 | 0.32, 0.65 |

## H2, a competing phase

Within 0.02 Å its space group is Cmce, and its cell of 4 atoms has these vectors in Å, which fix x, y and z: a₁ = (2.3225, -2.2579, 0.0000); a₂ = (2.3225, 2.2579, 0.0000); a₃ = (0.0000, 0.0000, 4.5739). Each atom's number in VASP's tables for this cell (a supercell has its own), its site and its fractional coordinates are:

```
  1 H1    0.44098 0.55902 0.05667
  2 H1    0.94098 0.05902 0.44333
  3 H1    0.05902 0.94098 0.55667
  4 H1    0.55902 0.44098 0.94333
```

| Site | Atoms in the cell | Neighbours (within 1.2 times either atom's nearest, as they are or scaled by covalent radii, with no atom but hydrogen between; a cation among anions lists only those) |
| --- | --- | --- |
| H1 | 4 | 1 H at 0.74 Å |

The main run is in r²SCAN, on a 7×7×5 mesh of k-points. Its settings, its last cycles and its gradients are:

```
ENCUT = 600
LASPH = True
EDIFF = 8e-07
ISMEAR = 0
SIGMA = 0.03
METAGGA = R2SCAN
LEFG = True

       N       E                     dE             d eps       ncg     rms          rms(c)
DAV:   4    -0.138054340073E+02    0.53833E-05   -0.43571E-06  1944   0.977E-03    0.374E-03
DAV:   5    -0.138054354492E+02   -0.14419E-05   -0.15493E-06  1672   0.704E-03    0.857E-04
DAV:   6    -0.138054358296E+02   -0.38043E-06   -0.93156E-08  2000   0.164E-03
   1 F= -.13805436E+02 E0= -.13805436E+02  d E =-.396841E-12

Electric field gradients (V/A^2)
---------------------------------------------------------------------
 ion       V_xx      V_yy      V_zz      V_xy      V_xz      V_yz
---------------------------------------------------------------------
   1     -16.149     8.740     7.408     0.000    -0.000    24.114
   2     -16.149     8.740     7.408     0.000     0.000   -24.114
   3     -16.149     8.740     7.408     0.000     0.000   -24.114
   4     -16.149     8.740     7.408    -0.000     0.000    24.114
```

For an error bar it is repeated in LAK, on a 7×7×5 mesh of k-points. Its settings, its last cycles and its gradients are:

```
ENCUT = 600
LASPH = True
EDIFF = 8e-07
ISMEAR = 0
SIGMA = 0.03
METAGGA = LAK
LEFG = True

       N       E                     dE             d eps       ncg     rms          rms(c)
DAV:   4    -0.139435819743E+02   -0.16205E-05   -0.24201E-05  1728   0.265E-02    0.624E-03
DAV:   5    -0.139435708421E+02    0.11132E-04   -0.88155E-06  1840   0.128E-02    0.144E-03
DAV:   6    -0.139435714384E+02   -0.59622E-06   -0.34225E-07  1816   0.260E-03
   1 F= -.13943571E+02 E0= -.13943571E+02  d E =-.927402E-24

Electric field gradients (V/A^2)
---------------------------------------------------------------------
 ion       V_xx      V_yy      V_zz      V_xy      V_xz      V_yz
---------------------------------------------------------------------
   1     -16.327     8.839     7.488     0.000     0.000    24.396
   2     -16.327     8.839     7.488     0.000    -0.000   -24.396
   3     -16.327     8.839     7.488     0.000    -0.000   -24.396
   4     -16.327     8.839     7.488     0.000     0.000    24.396
```

At H1, atom 1 of the table, the tensor's principal values are -16.05, -16.15 and 32.20 V/Å². As 1 V/Å² is 10²⁰ V/m², Vzz = 3.220×10²¹ V/m², and η = |-1.605 − (-1.615)|/3.220 = 0.00. Its coupling is C_Q = eQVzz/h = 0.02418 × (2.858) × (3.220) = 0.223 MHz.

| Site | Atoms | Vzz (10²¹ V/m²) | η |
| --- | --- | --- | --- |
| H1 | 4 | +3.220 ± 0.037 | 0.00 ± <0.01 |

| Site | Nucleus | C_Q (MHz) | Lines with no applied or hyperfine field (MHz) |
| --- | --- | --- | --- |
| H1 | ²H | +0.223 ± 0.003 | 0.167, 0.167 |

## SiMo3, a competing phase

Within 0.02 Å its space group is Pm-3n, and its cell of 8 atoms has these vectors in Å, which fix x, y and z: a₁ = (4.8720, 0.0000, 0.0000); a₂ = (0.0000, 4.8720, 0.0000); a₃ = (0.0000, 0.0000, 4.8720). Each atom's number in VASP's tables for this cell (a supercell has its own), its site and its fractional coordinates are:

```
  1 Si1   0.00000 0.00000 0.00000
  2 Si1   0.50000 0.50000 0.50000
  3 Mo1   0.50000 0.00000 0.75000
  4 Mo1   0.50000 0.00000 0.25000
  5 Mo1   0.00000 0.25000 0.50000
  6 Mo1   0.00000 0.75000 0.50000
  7 Mo1   0.25000 0.50000 0.00000
  8 Mo1   0.75000 0.50000 0.00000
```

| Site | Atoms in the cell | Neighbours (within 1.2 times either atom's nearest, as they are or scaled by covalent radii, with no atom but hydrogen between; a cation among anions lists only those) |
| --- | --- | --- |
| Si1 | 2 | 12 Mo at 2.72 Å |
| Mo1 | 6 | 2 Mo at 2.44 Å; 4 Si at 2.72 Å |

The main run is in r²SCAN, on a 9×9×9 mesh of k-points. Its settings, its last cycles and its gradients are:

```
ENCUT = 600
LASPH = True
EDIFF = 1.6e-06
ISMEAR = 0
SIGMA = 0.1
METAGGA = R2SCAN
LEFG = True

       N       E                     dE             d eps       ncg     rms          rms(c)
DAV:   5    -0.181392583247E+03   -0.24541E-04   -0.25481E-04  5240   0.645E-02    0.302E-02
DAV:   6    -0.181392599218E+03   -0.15971E-04   -0.58771E-05  5560   0.413E-02    0.137E-02
DAV:   7    -0.181392599471E+03   -0.25276E-06   -0.12233E-05  3712   0.134E-02
   1 F= -.18139260E+03 E0= -.18138524E+03  d E =-.147093E-01

Electric field gradients (V/A^2)
---------------------------------------------------------------------
 ion       V_xx      V_yy      V_zz      V_xy      V_xz      V_yz
---------------------------------------------------------------------
   1      -0.000     0.000    -0.000     0.000     0.000     0.000
   2      -0.000    -0.000    -0.000     0.000     0.000     0.000
   3     -26.375   -26.375    52.750    -0.000     0.000    -0.000
   4     -26.375   -26.375    52.750    -0.000     0.000    -0.000
   5     -26.375    52.750   -26.375    -0.000    -0.000     0.000
   6     -26.375    52.750   -26.375    -0.000    -0.000     0.000
   7      52.750   -26.375   -26.375     0.000    -0.000     0.000
   8      52.750   -26.375   -26.375     0.000     0.000     0.000
```

For an error bar it is repeated in LAK, on a 9×9×9 mesh of k-points. Its settings, its last cycles and its gradients are:

```
ENCUT = 600
LASPH = True
EDIFF = 1.6e-06
ISMEAR = 0
SIGMA = 0.1
METAGGA = LAK
LEFG = True

       N       E                     dE             d eps       ncg     rms          rms(c)
DAV:   7     0.783928477909E+02   -0.11743E-04   -0.58579E-05  5584   0.415E-02    0.792E-03
DAV:   8     0.783928441230E+02   -0.36679E-05   -0.10380E-05  3960   0.156E-02    0.207E-03
DAV:   9     0.783928443658E+02    0.24278E-06   -0.25453E-06  3616   0.973E-03
   1 F= 0.78392844E+02 E0= 0.78401194E+02  d E =-.166990E-01

Electric field gradients (V/A^2)
---------------------------------------------------------------------
 ion       V_xx      V_yy      V_zz      V_xy      V_xz      V_yz
---------------------------------------------------------------------
   1       0.000     0.000     0.000     0.000     0.000     0.000
   2       0.000    -0.000    -0.000     0.000     0.000     0.000
   3     -27.939   -27.939    55.878    -0.000     0.000     0.000
   4     -27.939   -27.939    55.878    -0.000     0.000     0.000
   5     -27.939    55.878   -27.939    -0.000    -0.000     0.000
   6     -27.939    55.878   -27.939    -0.000    -0.000     0.000
   7      55.878   -27.939   -27.939     0.000     0.000     0.000
   8      55.878   -27.939   -27.939     0.000    -0.000     0.000
```

At Mo1, atom 3 of the table, the tensor's principal values are -26.37, -26.37 and 52.75 V/Å². As 1 V/Å² is 10²⁰ V/m², Vzz = 5.275×10²¹ V/m², and η = |-2.637 − (-2.637)|/5.275 = 0.00. Its coupling is C_Q = eQVzz/h = 0.02418 × (-22) × (5.275) = -2.806 MHz.

| Site | Atoms | Vzz (10²¹ V/m²) | η |
| --- | --- | --- | --- |
| Si1 | 2 | +0.000 ± <0.001 | none |
| Mo1 | 6 | +5.275 ± 0.313 | 0.00 ± <0.01 |

| Site | Nucleus | C_Q (MHz) | Lines with no applied or hyperfine field (MHz) |
| --- | --- | --- | --- |
| Mo1 | ⁹⁵Mo | -2.81 ± 0.17 | 0.42, 0.84 |

## Pictures

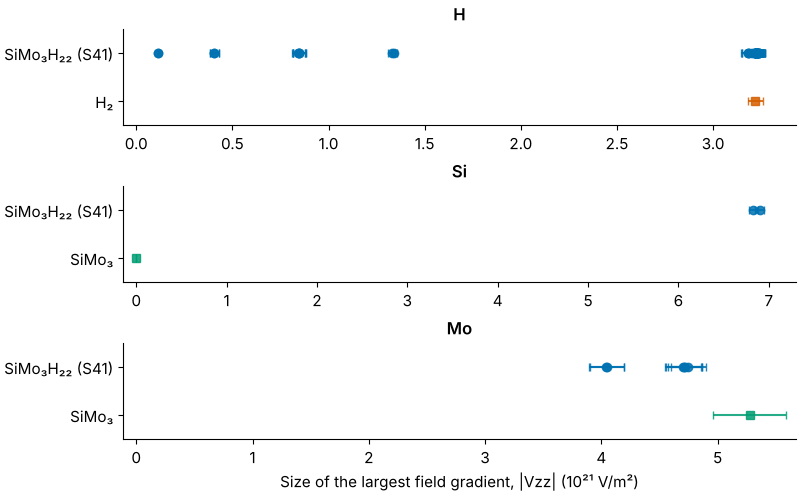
The size of the largest principal field gradient, |Vzz|, at each site of SiMo3H22 (S41), as circles, and of its competing phases, as squares, in VASP's r²SCAN. A bar is the change to LAK. Each element has its own scale.

## Wall times

Each is the whole time from the start to the converged result. Like runs can differ several times over from one machine to another.

```
VASP, r²SCAN, field gradients, SiMo3H22 (S41), 52 atoms, 600 eV, 10×10×1 k-points: 30.6 min on 16 virtual CPU cores (AMD EPYC)
VASP, LAK, field gradients, SiMo3H22 (S41), 52 atoms, 600 eV, 10×10×1 k-points: 57.3 min on 16 virtual CPU cores (AMD EPYC)
VASP, r²SCAN, field gradients, H2, 4 atoms, 600 eV, 7×7×5 k-points: 0.13 min on 16 virtual CPU cores (Intel(R) Xeon(R) Processor)
VASP, LAK, field gradients, H2, 4 atoms, 600 eV, 7×7×5 k-points: 0.68 min on 16 virtual CPU cores (AMD EPYC)
VASP, r²SCAN, field gradients, SiMo3, 8 atoms, 600 eV, 9×9×9 k-points: 0.62 min on 16 virtual CPU cores (AMD EPYC)
VASP, LAK, field gradients, SiMo3, 8 atoms, 600 eV, 9×9×9 k-points: 0.60 min on 16 virtual CPU cores (AMD EPYC)
```

Further known sources of error: the PAW files or their frozen cores.
